# The orderings of KRbAgSn3F9 on framework F2

The nominal charges in KRbAgSn3F9 are K +1, Rb +1, Ag +1, Sn +2 and F -1. This lists ways in which its elements can be arranged on one framework, each relaxed, atoms and cell together. These energies come from a learned interatomic potential, not from DFT, and are for static structures at zero pressure.

Framework F2 was taken from state S69. In its cell of 60 atoms, K, Rb and Ag share sites, which gives 34650 arrangements. With the shared sites taken as alike it has space group P1, and 1 symmetry operations map the cell on itself. 593 distinct ones were relaxed. A lattice cluster expansion proposed most of them, by importance sampling, but every energy is the potential's own. In 47 the atoms left the framework as they relaxed.

The mean cell, in Å and degrees: a 8.681, b 12.156, c 11.868, α 105.0, β 90.6, γ 100.1
Its other atoms, in fractional coordinates:
Sn 0.471 0.937 0.914
Sn 0.276 0.681 0.619
Sn 0.345 0.427 0.284
Sn 0.967 0.953 0.933
Sn 0.770 0.686 0.580
Sn 0.845 0.425 0.300
Sn 0.973 0.944 0.418
Sn 0.753 0.694 0.076
Sn 0.835 0.413 0.792
Sn 0.475 0.952 0.402
Sn 0.255 0.694 0.126
Sn 0.350 0.427 0.780
F 0.315 0.785 0.515
F 0.753 0.999 0.973
F 0.996 0.069 0.840
F 0.300 0.302 0.364
F 0.017 0.714 0.610
F 0.213 0.574 0.978
F 0.044 0.071 0.567
F 0.108 0.394 0.240
F 0.346 0.304 0.135
F 0.193 0.556 0.479
F 0.250 0.963 0.880
F 0.527 0.057 0.824
F 0.846 0.298 0.378
F 0.755 0.800 0.728
F 0.505 0.643 0.589
F 0.485 0.067 0.555
F 0.609 0.393 0.323
F 0.797 0.304 0.149
F 0.777 0.829 0.212
F 0.252 0.980 0.374
F 0.537 0.084 0.328
F 0.836 0.287 0.872
F 0.491 0.698 0.106
F 0.762 0.571 0.669
F 0.480 0.063 0.060
F 0.597 0.377 0.808
F 0.800 0.292 0.640
F 0.728 0.597 0.184
F 0.754 0.974 0.466
F 0.984 0.065 0.336
F 0.300 0.304 0.862
F 0.274 0.809 0.038
F 0.990 0.696 0.093
F 0.043 0.084 0.077
F 0.118 0.398 0.738
F 0.351 0.307 0.630
The shared sites:
1 0.275 0.093 0.714
2 0.056 0.684 0.851
3 0.573 0.276 0.494
4 0.769 0.087 0.695
5 0.552 0.683 0.850
6 0.567 0.262 0.991
7 0.775 0.102 0.200
8 0.557 0.690 0.354
9 0.073 0.276 0.004
10 0.274 0.101 0.213
11 0.058 0.684 0.354
12 0.074 0.272 0.504

Each line gives the elements on the shared sites in that order, the space group before relaxing if it isn't P1, the number of arrangements that symmetry makes the same as this one, the relaxed volume in Å³/atom, and the energy in meV per atom above the lowest state of KRbAgSn3F9 that the search found. These are the 100 lowest of the 593, in no order.

Rb Ag K K Ag K Rb K Ag Rb Ag Rb, ×1, 18.45, +31.0
K Ag Rb K Ag Ag Rb Ag K Rb K Rb, ×1, 18.41, +31.2
Rb Ag K K Ag Rb Rb Ag K Rb Ag K, ×1, 18.48, +3.6
K Ag Rb K Ag Rb Rb Ag K K Ag Rb, ×1, 18.48, +3.4
Rb Ag K K Ag Rb K Ag Rb K Ag Rb, ×1, 18.46, +3.4
K Ag Rb K Ag Rb K Ag Rb Rb Ag K, ×1, 18.48, +3.5
Rb Ag K Rb Ag K Rb Ag Rb K Ag K, ×1, 18.48, +3.5
Ag Ag Rb K K K Rb Ag K Rb Ag Rb, ×1, 18.50, +30.8
Rb Ag K Rb Ag K K Ag K Rb Ag Rb, ×1, 18.48, +3.5
K Ag Rb Rb Ag Rb K Ag Rb K Ag K, ×1, 18.48, +3.4
Ag K Rb K Ag K Rb Ag K Rb Ag Rb, ×1, 18.45, +30.5
Rb Ag K Rb Ag Rb Rb Ag K K Ag K, ×1, 18.47, +3.5
K Ag Rb K Ag K Rb Ag Rb K Ag Rb, ×1, 18.48, +3.3
Rb Ag K K Ag K Rb Ag Rb Rb Ag K, ×1, 18.48, +3.5
K Ag K K Ag Rb Rb Ag Rb Rb Ag K, ×1, 18.47, +2.7
Rb Ag Rb K Ag Rb K Ag K Rb Ag K, ×1, 18.48, +3.6
Rb Ag Rb Rb Ag K K Ag Rb K Ag K, ×1, 18.46, +3.1
K Ag K Rb Ag K K Ag Rb Rb Ag Rb, ×1, 18.47, +3.6
K Ag K Rb Ag Rb K Ag K Rb Ag Rb, ×1, 18.47, +3.5
Ag Ag Rb K Ag K Rb K K Rb Ag Rb, ×1, 18.43, +31.2
Rb Ag Rb Rb Ag Rb K Ag K K Ag K, ×1, 18.46, +3.0
K Ag K Rb Ag Rb Rb Ag Rb K Ag K, ×1, 18.46, +3.1
Rb Ag Rb K Ag K K Ag Rb Rb Ag K, ×1, 18.47, +3.7
K Ag Rb K Ag K Rb Ag Ag Rb K Rb, ×1, 18.43, +29.9
Rb Ag Rb K Ag K Rb Ag K K Ag Rb, ×1, 18.47, +3.1
Rb Ag Rb K Ag K Rb Ag K Rb Ag K, ×1, 18.48, +3.4
K Ag Rb K Ag Ag Rb K K Rb Ag Rb, ×1, 18.43, +31.2
Rb Ag K Ag Ag K Rb K Rb Rb Ag K, ×1, 18.44, +30.0
Rb Ag Rb K Ag K K Ag Rb K Ag Rb, ×1, 18.47, +3.5
Rb Ag Rb K Ag Rb K Ag K K Ag Rb, ×1, 18.48, +3.5
Rb Ag K Rb Ag Rb Ag K Rb K Ag K, ×1, 18.42, +31.3
K Ag K K Ag Rb Rb Ag Rb K Ag Rb, ×1, 18.48, +3.5
K K Rb K Ag K Rb Ag Ag Rb Ag Rb, ×1, 18.50, +31.3
K Ag K Rb Ag K Rb Ag K Rb Ag Rb, ×1, 18.48, +3.4
Rb Ag Rb Rb Ag K Rb Ag K K Ag K, ×1, 18.48, +3.5
K Ag Rb Rb Ag Rb Rb Ag K K Ag K, ×1, 18.47, +3.5
Rb Ag K Rb Ag Rb K Ag Rb K Ag K, ×1, 18.44, +2.3
Rb Ag K K Ag K Rb Ag Rb K Ag Rb, ×1, 18.46, +3.6
Rb Ag Rb Ag Ag K Rb K K K Ag Rb, ×1, 18.45, +30.5
K Ag Rb K Ag K Rb Ag Rb Rb Ag K, ×1, 18.46, +3.1
K K Rb K Ag Ag Rb Ag K Rb Ag Rb, ×1, 18.49, +31.6
K Ag Rb K Ag Rb K Ag Rb K Ag Rb, ×1, 18.50, +4.0
K Ag Rb K K Ag Rb Ag K Rb Ag Rb, ×1, 18.44, +30.1
Rb Ag K K Ag Rb K Ag Rb Rb Ag K, ×1, 18.47, +3.1
K Ag Rb K Ag K Rb K Ag Rb Ag Rb, ×1, 18.48, +31.0
K Ag Rb K Ag Rb Rb Ag K Rb Ag K, ×1, 18.47, +3.0
Rb Ag K K Ag Rb Rb Ag K K Ag Rb, ×1, 18.48, +3.8
K Ag Rb Rb Ag K K Ag K Rb Ag Rb, ×1, 18.46, +3.1
Ag Ag Rb K Ag K Rb Ag K Rb K Rb, ×1, 18.45, +31.1
Rb Ag Rb Rb Ag K K Ag Ag K K Rb, ×1, 18.50, +29.9
K Ag Rb Rb Ag K Rb Ag Rb K Ag K, ×1, 18.48, +3.7
Rb Ag K K Ag Rb K K Rb Ag Ag Rb, ×1, 18.53, +31.2
K Ag K Rb Ag Rb K Ag Rb K Ag Rb, ×1, 18.47, +3.3
K Ag K Rb Ag Rb Rb Ag K Rb Ag K, ×1, 18.48, +3.5
K Ag K Rb Ag K Rb Ag Rb Rb Ag K, ×1, 18.48, +3.6
Rb Ag Rb Rb Ag K K Ag K Rb Ag K, ×1, 18.48, +3.6
Rb Ag Rb K Ag Rb K Ag Rb K Ag K, ×1, 18.47, +3.4
K Ag K K Ag Rb K Ag Rb Rb Ag Rb, ×1, 18.48, +3.4
Ag Ag K Rb K Rb K Ag K Rb Ag Rb, ×1, 18.44, +31.2
K Ag K Ag K K Rb Ag Rb Rb Ag Rb, ×1, 18.42, +31.5
Rb Ag K K Ag K K Ag Rb Rb Ag Rb, ×1, 18.47, +3.5
K Ag Rb K Ag K Rb Ag K Rb Ag Rb, ×1, 18.45, +2.2
K Ag Rb Rb K Ag Rb Ag Rb K Ag K, ×1, 18.52, +31.2
K Ag Rb Rb Ag Rb K Ag K Rb Ag K, ×1, 18.47, +3.6
Rb Ag K Rb Ag Rb K Ag K K Ag Rb, ×1, 18.46, +3.1
Rb Ag K Rb Ag K Rb Ag K Rb Ag K, ×1, 18.50, +4.2
K Ag Rb Rb Ag K Rb Ag K K Ag Rb, ×1, 18.47, +3.1
Rb Ag K Rb Ag K K Ag Rb K Ag Rb, ×1, 18.46, +2.9
K Ag Rb Rb Ag K K Ag Rb Rb Ag K, ×1, 18.48, +3.8
K Ag Rb Ag Ag K Rb Ag K Rb K Rb, ×1, 18.48, +30.6
Rb Ag K K Ag Rb Rb Ag Rb K Ag K, ×1, 18.46, +3.1
K Ag K Rb Ag Rb K Ag Rb Ag K Rb, ×1, 18.47, +31.7
Rb Ag K Rb K K Ag Ag Rb K Ag Rb, ×1, 18.44, +29.8
Rb Ag K K Ag Rb K Ag K Rb Ag Rb, ×1, 18.48, +3.7
K Ag Rb Rb Ag K K Ag Rb K Ag Rb, ×1, 18.48, +3.5
Rb Ag K Rb Ag K K Ag Rb Rb Ag K, ×1, 18.48, +3.5
Rb K K K Ag Rb K Ag Rb Rb Ag Ag, ×1, 18.48, +31.2
K Ag Rb Rb Ag K Rb Ag K Rb Ag K, ×1, 18.48, +3.5
Rb Ag K Rb Ag K Rb Ag K K Ag Rb, ×1, 18.48, +3.6
K Ag Rb Ag K K Rb Ag K Rb Ag Rb, ×1, 18.42, +31.3
K Ag Rb K Ag Rb K Ag K Rb Ag Rb, ×1, 18.48, +3.3
Ag K Rb Rb Ag K Rb Ag Rb K Ag K, ×1, 18.43, +30.9
K Ag Rb K Ag Rb Rb Ag Rb K Ag K, ×1, 18.48, +3.5
Rb Ag K Rb Ag K K K Rb Ag Ag Rb, ×1, 18.51, +30.8
Rb Ag K K Ag K Rb Ag K Rb Ag Rb, ×1, 18.48, +3.5
K K Rb Ag Ag K Rb Ag K Rb Ag Rb, ×1, 18.49, +31.3
K Ag K Rb Ag K Rb Ag Rb Ag K Rb, ×1, 18.44, +31.7
K Ag Rb K Ag K K Ag Rb Rb Ag Rb, ×1, 18.47, +3.4
Rb Ag K Rb Ag Rb K Ag K Rb Ag K, ×1, 18.46, +3.4
K Ag Rb Rb Ag Rb K Ag K K Ag Rb, ×1, 18.48, +3.4
Rb Ag Rb Rb Ag K K Ag K K Ag Rb, ×1, 18.47, +2.7
K Ag K Rb Ag K Rb Ag Rb K Ag Rb, ×1, 18.47, +3.5
K Ag K K Ag Rb Rb Ag K Rb Ag Rb, ×1, 18.48, +3.1
Rb Ag Rb K Ag Rb Rb Ag K K Ag K, ×1, 18.47, +3.6
K Ag Rb Ag Ag K Rb K K Rb Ag Rb, ×1, 18.43, +29.9
Rb Ag Rb K Ag K Rb Ag Rb K Ag K, ×1, 18.47, +3.6
K Ag K K Ag K Rb Ag Rb Rb Ag Rb, ×1, 18.47, +3.0
Rb Ag Rb K Ag K K Ag K Rb Ag Rb, ×1, 18.47, +3.0
K Ag K Rb Ag Rb Rb Ag K K Ag Rb, ×1, 18.47, +3.7
K Ag K Rb Ag Rb K Ag Rb Rb Ag K, ×1, 18.47, +3.1

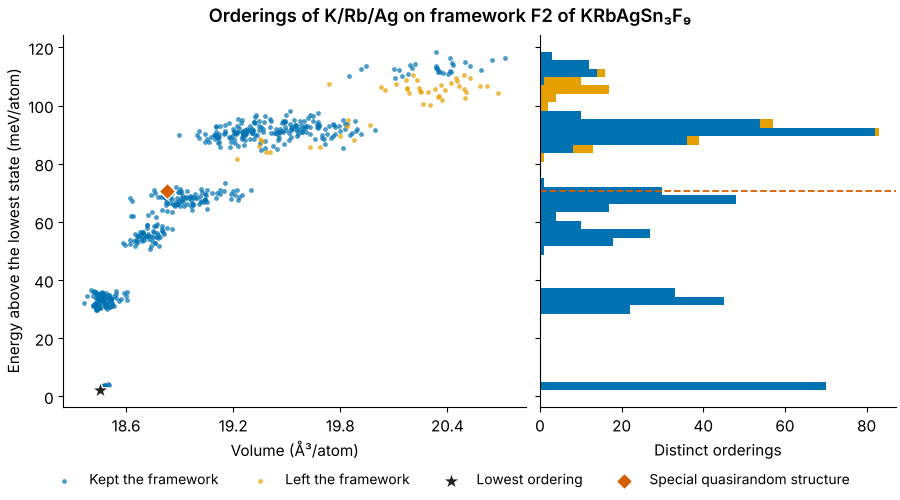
A sample of 593 orderings of K/Rb/Ag in the 60-atom cell of framework F2, weighted towards low energies, lies from +2.2 to +118.5 meV/atom once relaxed. The special quasirandom structure lies at +70.5. In 47 the atoms left the framework.
